# The vibrations of Lu6GeAu

Lu6GeAu is treated as an alloy, with no charges. These are the harmonic vibrations of its low states, in a learned interatomic potential.

## S1, at 0.0 meV/atom

Harmonic phonons, in a supercell of 64 atoms: the mean frequency is 2.84 THz and the highest 6.05 THz.
At the few wave vectors tested for instability, no mode lies below 0.3i THz.
The zero-point energy is 17.6 meV/atom. The vibrational free energy is -67.4 meV/atom at 300 K and -459.9 at 900 K, with entropies of 5.67 and 8.94 k per atom.

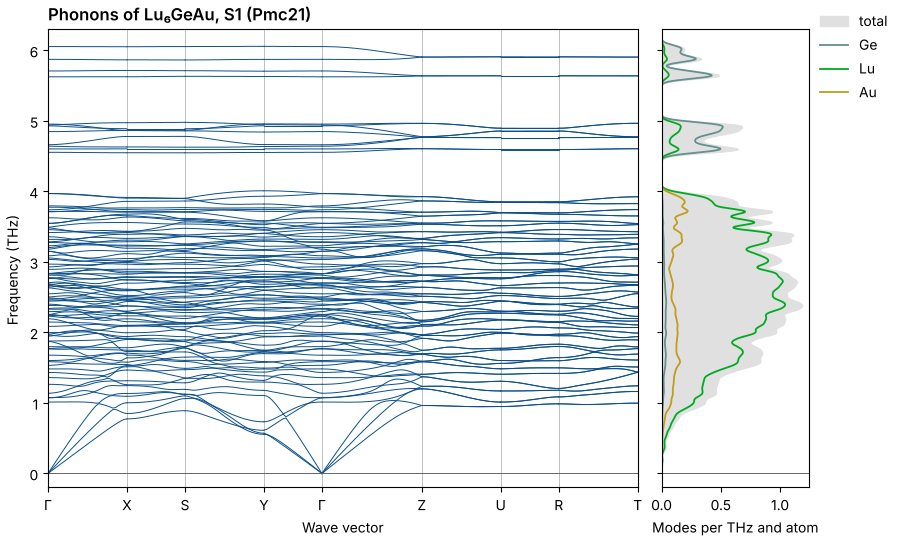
The phonon dispersion of S1, the lowest state, and its density of states by element, from finite displacements in a supercell of 512 atoms in the learned potential, with no splitting of longitudinal and transverse optical modes at Γ. No branch is imaginary. The top tenth of the frequency range, which ends near 6.1 THz, is 87% Ge by kinetic energy, and the lowest 15% of the modes are 76% Lu and 20% Au.

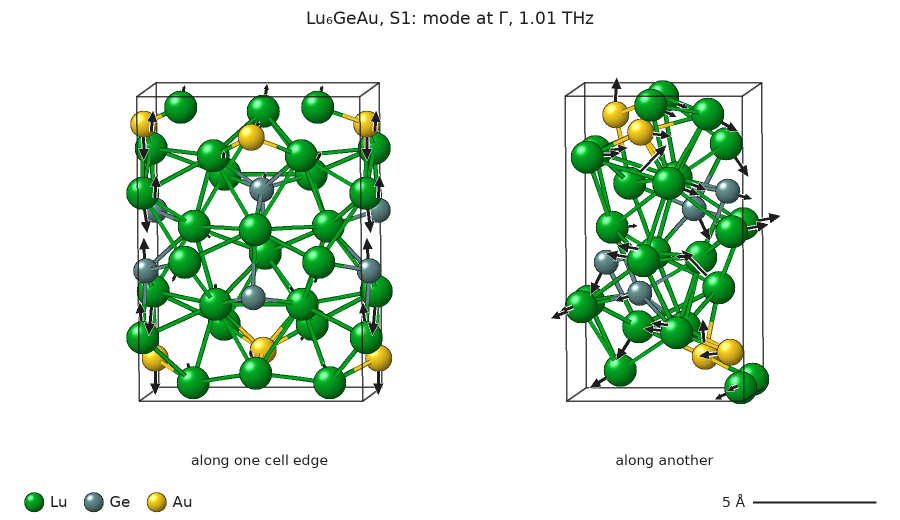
The lowest optical mode at Γ, in S1: 1.01 THz (34 cm⁻¹). By kinetic energy it is 78% Lu and 17% Au. The arrows give the atoms' displacements, much enlarged and seen along two edges of the cell. Those under 15% of the largest are left out.

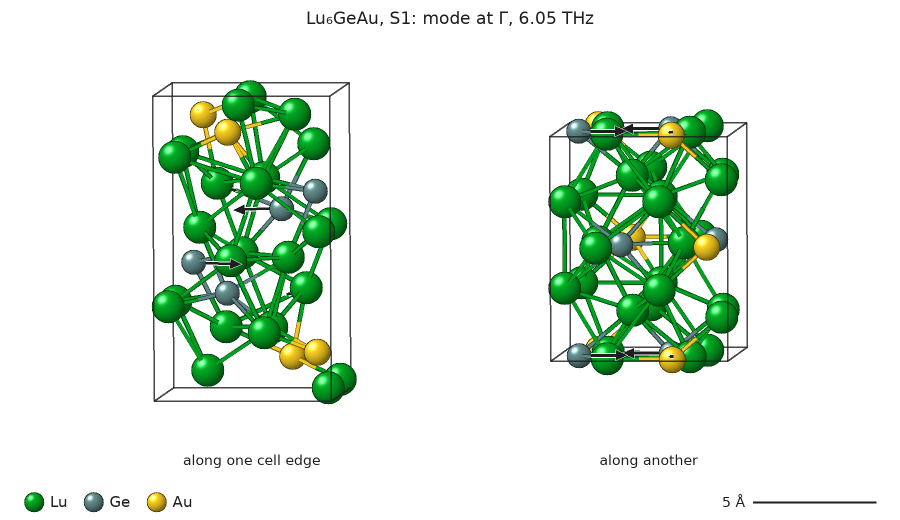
The highest mode at Γ, in S1: 6.05 THz (202 cm⁻¹). By kinetic energy it is 87% Ge and 13% Lu. The arrows give the atoms' displacements, much enlarged and seen along two edges of the cell. Those under 15% of the largest are left out.

## S25, at +4.0 meV/atom

Harmonic phonons, in a supercell of 48 atoms: the mean frequency is 2.77 THz and the highest 5.41 THz.
At the few wave vectors tested for instability, no mode lies below 0.3i THz.
The zero-point energy is 17.2 meV/atom. The vibrational free energy is -68.2 meV/atom at 300 K and -462.1 at 900 K, with entropies of 5.69 and 8.96 k per atom.

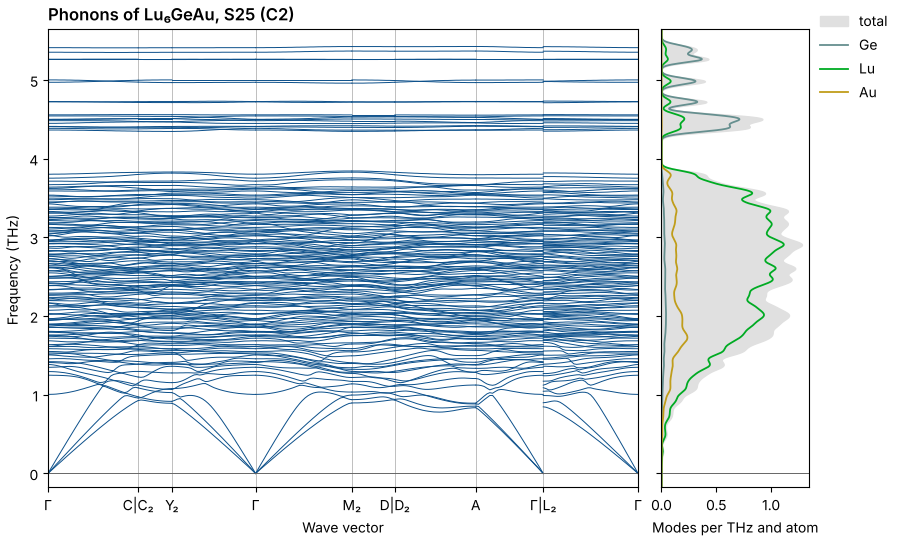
The phonon dispersion of S25, at +4.0 meV/atom, and its density of states by element, from finite displacements in a supercell of 384 atoms in the learned potential, with no splitting of longitudinal and transverse optical modes at Γ. No branch is imaginary. The top tenth of the frequency range, which ends near 5.4 THz, is 84% Ge and 16% Lu by kinetic energy, and the lowest 15% of the modes are 75% Lu and 21% Au.

## S37, at +4.3 meV/atom

Harmonic phonons, in a supercell of 32 atoms: the mean frequency is 2.72 THz and the highest 5.41 THz.
At Γ, in THz: 0.00 0.00 0.00 1.08 1.28 1.32 1.54 1.57 1.64 1.71 1.82 1.84 1.99 2.00 2.05 2.21 2.21 2.23 2.36 2.36 2.42 2.45 2.61 2.62 2.69 2.69 2.80 2.87 2.93 2.98 3.09 3.21 3.23 3.26 3.29 3.32 3.33 3.35 3.49 3.59 3.71 3.71 4.30 4.40 4.82 4.82 5.28 5.38
At the few wave vectors tested for instability, no mode lies below 0.3i THz.
The zero-point energy is 16.9 meV/atom. The vibrational free energy is -70.8 meV/atom at 300 K and -470.0 at 900 K, with entropies of 5.79 and 9.07 k per atom.

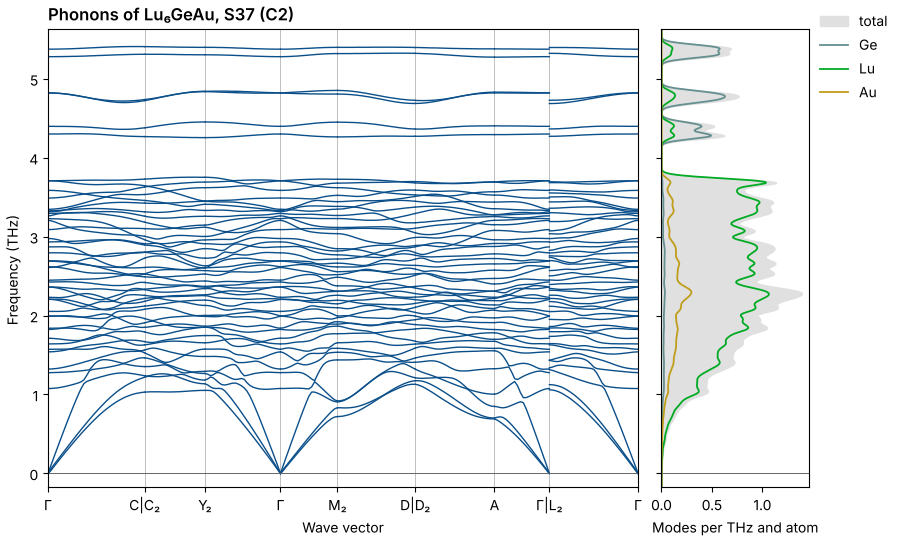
The phonon dispersion of S37, at +4.3 meV/atom, and its density of states by element, from finite displacements in a supercell of 256 atoms in the learned potential, with no splitting of longitudinal and transverse optical modes at Γ. No branch is imaginary. The top tenth of the frequency range, which ends near 5.4 THz, is 85% Ge and 15% Lu by kinetic energy, and the lowest 15% of the modes are 79% Lu and 16% Au.
